# Native point defects: Fr5Hg, polymorph S147

Fr5Hg is treated as an alloy, with no charges.

## The set-up

The host is state S147. Its space group is P1, with 24 atoms in its smallest cell.

Each defect is put in a supercell of 72 atoms, whose edges are 10.89, 14.19 and 44.63 Å and whose angles are 88.1°, 89.6° and 103.1°. A defect lies 10.89 Å from its nearest image. The supercell's vectors are the rows (−1, −1, 0), (−2, 1, 0) and (0, 0, −1) in the small cell's. The cell is held at the perfect crystal's size and shape, as suits a dilute defect, and all the atoms move, with no symmetry imposed.

The energies are from VASP in r²SCAN+rVV10, with plane waves to 330 eV and lighter PAW datasets than the crystal's own relaxation had, as is usual for supercells. The supercell's k-mesh is 2×2×1, with a Gaussian smearing of 0.1 eV. The atoms are relaxed on it. A mesh with one more point along each axis then gives the energies that are used, and the difference measures their error. VASP's output for the small cell, with these settings, ended as follows.

```
       N       E                     dE             d eps       ncg     rms          rms(c)
...
DAV:   5    -0.143645494817E+04   -0.39217E-02   -0.89454E-03  5150   0.184E-01    0.990E-02
DAV:   6    -0.143645577509E+04   -0.82692E-03   -0.14320E-03  5210   0.704E-02    0.786E-02
DAV:   7    -0.143645619825E+04   -0.42316E-03   -0.39087E-04  4470   0.430E-02    0.360E-02
DAV:   8    -0.143645652003E+04   -0.32178E-03   -0.34852E-04  3830   0.389E-02    0.173E-02
DAV:   9    -0.143645657797E+04   -0.57937E-04   -0.54177E-05  3380   0.136E-02    0.147E-02
DAV:  10    -0.143645664314E+04   -0.65167E-04   -0.69351E-05  3500   0.198E-02    0.615E-03
DAV:  11    -0.143645667677E+04   -0.33634E-04   -0.59615E-05  3460   0.171E-02    0.524E-03
DAV:  12    -0.143645667823E+04   -0.14624E-05   -0.40872E-06  2510   0.496E-03
   1 F= -.14364567E+04 E0= -.14363980E+04  d E =-.117358E+00

  free  energy   TOTEN  =     -1436.45667823 eV
  energy  without entropy=    -1436.33931975  energy(sigma->0) =    -1436.39799899
```

The perfect supercell's runs took 320 min of wall time on 16 CPU cores. VASP's last iterations for it, and its energy in eV, were these.

```
       N       E                     dE             d eps       ncg     rms          rms(c)
...
DAV:   3    -0.430903422826E+04   -0.19559E-01   -0.11101E-01  3472   0.505E-01    0.132E+00
DAV:   4    -0.430903401243E+04    0.21584E-03   -0.73982E-02  3360   0.375E-01    0.377E-01
DAV:   5    -0.430903155934E+04    0.24531E-02   -0.28223E-02  3344   0.214E-01    0.332E-01
DAV:   6    -0.430903203949E+04   -0.48016E-03   -0.21195E-03  3384   0.577E-02    0.264E-01
DAV:   7    -0.430903225696E+04   -0.21746E-03   -0.69862E-04  2200   0.387E-02    0.203E-01
DAV:   8    -0.430903216480E+04    0.92157E-04   -0.52923E-04  2240   0.350E-02
   1 F= -.43090322E+04 E0= -.43088276E+04  d E =-.409182E+00

  free  energy   TOTEN  =     -4309.03216480 eV
  energy  without entropy=    -4308.62298301  energy(sigma->0) =    -4308.82757391
```

With the second sampling of k, which measures the error of the first, it gave this.

```
   1 F= -.43093524E+04 E0= -.43091740E+04  d E =-.356750E+00
```

With these settings the largest force in the small cell was 0.033 eV/Å, so its atoms were relaxed again, which left 0.040 eV/Å on a 6×4×1 mesh. All the work on the small cell took 13 min of wall time on 60 CPU cores. The perfect supercell's energy is −4308.8276 eV, or −59.8448 eV per atom, against −1436.3980/24 = −59.8499 from the small cell on that mesh. On the denser mesh the supercell's is −4309.1740 eV, which is the one that the defects are compared with. The runs have no spin.

A defect's formation energy is

E_f = E_defect − E_perfect − Σ n_i μ_i,

where n_i atoms of element i are added from a reservoir at the chemical potential μ_i. With no gap to speak of in these runs, the electrons screen any charge, so only neutral cells are needed.

## The chemical potentials

The potentials must add up to the crystal's energy, and mustn't be so high that another phase would grow instead. From the competing phases that the structure search had relaxed in its learned potential, those that bound this region were picked, with the pure elements, and calculated with the supercells' settings. Each takes the form that that potential puts lowest at 0 K, or a nearly equal one, so molecular elements are solids or lone molecules with no thermal energy. A phase whose cell had already been relaxed in DFT, for the crystal's stability, keeps that cell, and only its atoms move.

VASP's last line for each phase is this, with the cell that it's for.

```
Hg1             1 F= -.49068684E+02 E0= -.49068468E+02  d E =-.433035E-03
Hg4Fr2          1 F= -.32173809E+03 E0= -.32173067E+03  d E =-.148326E-01
Fr1             1 F= -.61917681E+02 E0= -.61912787E+02  d E =-.978745E-02
```

A phase's energy is its E0 over its atoms, and its formation energy is that less the pure elements' in the same proportions. For the crystal that is −59.8499 − (0.1667 × (−49.0685) + 0.8333 × (−61.9128)) = −0.078 eV per atom.

| Phase | Space group | Energy (eV/atom) | Formation energy (eV/atom) | In the learned potential | Source | Wall time |
|---|---|---|---|---|---|---|
| Hg | I4/mmm | −49.0685 | 0.000 | 0.000 | DFT | 2 min on 16 CPU cores, with the cell's relaxation |
| FrHg₂ | Imma | −53.6218 | −0.272 | −0.269 | DFT | 3 min on 16 CPU cores, with the cell held |
| Fr | Im-3m | −61.9128 | 0.000 | 0.000 | DFT | 2 min on 16 CPU cores, with the cell's relaxation |
| Fr₅Hg | P1 | −59.8499 | −0.078 |  | DFT |  |

With these settings the crystal lies 10 meV per atom below a mixture of FrHg₂ and Fr, so it has a region of its own.

Writing Δμ for a potential less the pure element's, the crystal requires 0.1667 Δμ(Hg) + 0.8333 Δμ(Fr) = −0.078 eV. The region's corners are these, in eV.

| Δμ(Hg) | Δμ(Fr) | Phases that it touches |
|---|---|---|
| −0.47 | 0.00 | Fr |
| −0.40 | −0.01 | FrHg₂ |

Two conditions are followed in full, each the mean of the corners at one extreme. Hg-rich, where the crystal touches FrHg₂, has Δμ = −0.40 eV for Hg and −0.01 eV for Fr. Hg-poor, where the crystal touches Fr, has Δμ = −0.47 eV for Hg and 0.00 eV for Fr.

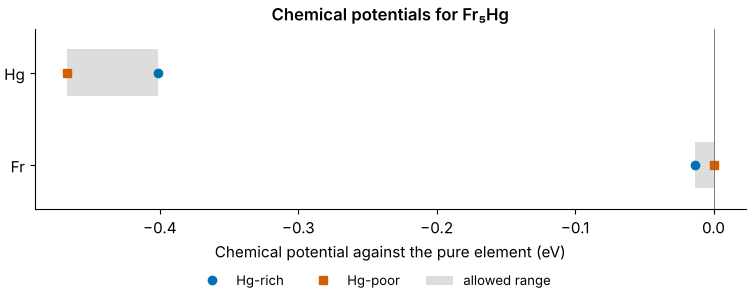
The range over which each element's chemical potential can vary, and its values under the two conditions that are used. The ranges aren't independent, since the potentials must add up to the crystal's own energy.

## Choosing each defect's site

The small cell has 24 distinct sites. Its vectors are (5.271, −0.014, 0.083), (0.044, 9.519, −0.095) and (0.876, −0.046, 44.624) Å.

| Site | Fractional coordinates | In the small cell | Nearest atom (Å) |
|---|---|---|---|
| Hg1 | 0.248 0.800 0.333 | 1 |  |
| Hg2 | 0.242 0.130 0.334 | 1 |  |
| Hg3 | 0.743 0.300 0.334 | 1 |  |
| Hg4 | 0.749 0.631 0.333 | 1 |  |
| Fr1 | 0.583 0.058 0.882 | 1 |  |
| Fr2 | 0.444 0.755 0.983 | 1 |  |
| Fr3 | 0.194 0.161 0.682 | 1 |  |
| Fr4 | 0.121 0.848 0.783 | 1 |  |
| Fr5 | 0.778 0.260 0.481 | 1 |  |
| Fr6 | 0.702 0.953 0.582 | 1 |  |
| Fr7 | 0.723 0.965 0.386 | 1 |  |
| Fr8 | 0.766 0.965 0.281 | 1 |  |
| Fr9 | 0.387 0.461 0.082 | 1 |  |
| Fr10 | 0.328 0.152 0.183 | 1 |  |
| Fr11 | 0.058 0.558 0.883 | 1 |  |
| Fr12 | 0.973 0.253 0.981 | 1 |  |
| Fr13 | 0.686 0.664 0.682 | 1 |  |
| Fr14 | 0.600 0.348 0.782 | 1 |  |
| Fr15 | 0.270 0.762 0.483 | 1 |  |
| Fr16 | 0.202 0.452 0.580 | 1 |  |
| Fr17 | 0.235 0.471 0.387 | 1 |  |
| Fr18 | 0.257 0.460 0.281 | 1 |  |
| Fr19 | 0.885 0.959 0.084 | 1 |  |
| Fr20 | 0.809 0.650 0.186 | 1 |  |

No interstitial was tried. Every vacancy and antisite was first relaxed, shaken and neutral, in the potential PET-MAD, with the far atoms held, and the lowest site of each kind went on to DFT. The table gives the energy that it returned for each, in eV, with a star where the relaxation hadn't ended. The perfect supercell's was −58.657.

| Defect | Sites | Chosen |
|---|---|---|
| Hg vacancy | Hg1 −57.519; Hg2 −57.526; Hg3 −57.522; Hg4 −57.527 | Hg4 |
| Hg-on-Fr antisite | Fr1 −58.235; Fr2 −58.310; Fr3 −58.237; Fr4 −58.304; Fr5 −58.380; Fr6 −58.225; Fr7 −57.835; Fr8 −57.838; Fr9 −58.325; Fr10 −58.274; Fr11 −58.251; Fr12 −58.306; Fr13 −58.332; Fr14 −58.343; Fr15 −58.281; Fr16 −58.230; Fr17 −57.833; Fr18 −57.840; Fr19 −58.279; Fr20 −58.275 | Fr5 |
| Fr vacancy | Fr1 −57.810; Fr2 −57.811; Fr3 −57.752; Fr4 −57.765; Fr5 −57.857; Fr6 −57.792; Fr7 −56.957; Fr8 −56.953; Fr9 −57.809; Fr10 −57.815; Fr11 −57.804; Fr12 −57.811; Fr13 −57.751; Fr14 −57.792; Fr15 −57.854; Fr16 −57.797; Fr17 −56.954; Fr18 −56.953; Fr19 −57.812; Fr20 −57.824 | Fr5 |
| Fr-on-Hg antisite | Hg1 −57.613; Hg2 −57.617; Hg3 −57.618; Hg4 −57.617 | Hg3 |

Together these 48 relaxations took 48 s of wall time on 60 CPU cores.

## The defects, one by one

Each energy's error bar adds these in quadrature, in this order: its change with the second sampling of k, and the energy that the optimiser still expected to gain, or that of the last three steps where a large force was left. The sum goes up to the next 0.01 eV, unless it's within 0.003 eV of the one below, and is never under 0.01 eV. In VASP's lines F is the free energy and E0 the energy without smearing, which is the one used, and the count of steps starts again whenever the program did.

### The Hg vacancy, on site Hg4

#### Charge 0

VASP printed this energy after each step of the relaxation, in eV, and then these last iterations.

```
   1 F= -.42592343E+04 E0= -.42590322E+04  d E =-.404366E+00
   1 F= -.42592743E+04 E0= -.42590734E+04  d E =-.425927E+04
   2 F= -.42592845E+04 E0= -.42590841E+04  d E =-.425928E+04
   3 F= -.42592867E+04 E0= -.42590883E+04  d E =-.425929E+04
   4 F= -.42592935E+04 E0= -.42590948E+04  d E =-.425929E+04
   5 F= -.42592249E+04 E0= -.42590231E+04  d E =-.425922E+04
   6 F= -.42592982E+04 E0= -.42590992E+04  d E =-.425930E+04
   1 F= -.42593002E+04 E0= -.42591016E+04  d E =-.397163E+00

       N       E                     dE             d eps       ncg     rms          rms(c)
...
DAV:   4    -0.425928646621E+04    0.56263E-01   -0.35340E-01  3352   0.876E-01    0.137E+00
DAV:   5    -0.425929840495E+04   -0.11939E-01   -0.14569E-01  3472   0.452E-01    0.881E-01
DAV:   6    -0.425929963815E+04   -0.12332E-02   -0.14728E-02  4664   0.140E-01    0.566E-01
DAV:   7    -0.425930000237E+04   -0.36422E-03   -0.30405E-03  3276   0.793E-02    0.318E-01
DAV:   8    -0.425930009594E+04   -0.93574E-04   -0.15566E-03  2880   0.557E-02    0.772E-02
DAV:   9    -0.425930016744E+04   -0.71500E-04   -0.21871E-04  1972   0.198E-02
   1 F= -.42593002E+04 E0= -.42591016E+04  d E =-.397163E+00

  free  energy   TOTEN  =     -4259.30016744 eV
  energy  without entropy=    -4258.90300429  energy(sigma->0) =    -4259.10158586
```

It started from PET-MAD's structure, slightly shaken. In 8 steps F fell by 0.07 eV, E0 ended at −4259.1016 eV, and the largest force ended at 0.026 eV/Å. The relaxation and the second sampling of k took 90 min of wall time on 16 CPU cores.

Its atoms are Hg 1 to 11 and Fr 12 to 71. These are the relaxed atoms nearest to the defect, and any others that moved far.

| Atom | From the defect (Å) | Offset x, y, z (Å) | Moved (Å) |
|---|---|---|---|
| Hg1 | 3.08 | 2.59 1.66 0.05 | 0.13 |
| Hg9 | 3.12 | −2.64 1.66 −0.06 | 0.10 |
| Hg11 | 3.32 | −0.09 −3.32 0.06 | 0.18 |
| Fr29 | 3.71 | 2.52 −1.55 −2.25 | 0.22 |
| Fr28 | 3.75 | 2.46 −1.53 2.38 | 0.18 |
| Fr69 | 3.83 | −2.58 −1.55 −2.36 | 0.09 |
| Fr68 | 3.85 | −2.66 −1.51 2.33 | 0.06 |
| Fr58 | 4.01 | −0.08 3.23 2.37 | 0.10 |
| Fr59 | 4.02 | 0.00 3.21 −2.43 | 0.09 |
| Hg4 | 5.18 | 5.18 0.04 0.09 | 0.12 |
| Hg8 | 5.29 | −5.29 0.06 −0.08 | 0.06 |
| Hg2 | 5.39 | 2.56 −4.75 0.10 | 0.10 |
| Hg10 | 5.40 | 2.58 4.74 0.02 | 0.10 |
| Hg6 | 5.51 | −2.64 4.83 −0.08 | 0.09 |

E_defect − E_perfect = −4259.1016 − (−4308.8276) = 49.726 eV.

With the second sampling of k the same atoms gave this.

```
   1 F= -.42596074E+04 E0= -.42594331E+04  d E =-.348681E+00
```

There the difference is −4259.4331 − (−4309.1740) = 49.741 eV, which is the one used, as that mesh is denser. The error bar is √(0.015² + 0.002²), which is rounded to 0.02 eV.

Against the pure elements, E_f = 49.741 + (−49.068) = 0.67 ± 0.02 eV. It becomes 0.67 + (−0.40) = 0.27 eV when Hg-rich and 0.67 + (−0.47) = 0.21 eV when Hg-poor.

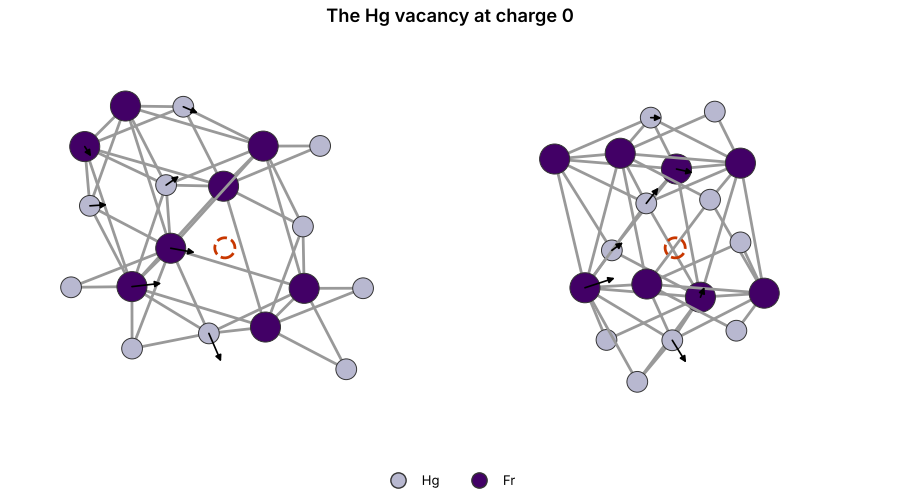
The relaxed atoms within 6.6 Å of the Hg vacancy at charge 0, in two views. The dashed ring is the site that was emptied. An arrow starts at an atom's new place and shows the move that brought it there, 6 times enlarged, where that is over 0.1 Å.

### The Hg-on-Fr antisite, on site Fr5

#### Charge 0

VASP printed this energy after each step of the relaxation, in eV, and then these last iterations.

```
   1 F= -.42959684E+04 E0= -.42957688E+04  d E =-.399179E+00
   1 F= -.42959942E+04 E0= -.42957964E+04  d E =-.429599E+04
   2 F= -.42960132E+04 E0= -.42958169E+04  d E =-.429601E+04
   3 F= -.42960274E+04 E0= -.42958337E+04  d E =-.429603E+04
   4 F= -.42960342E+04 E0= -.42958416E+04  d E =-.429603E+04
   5 F= -.42960407E+04 E0= -.42958509E+04  d E =-.429604E+04
   6 F= -.42960573E+04 E0= -.42958672E+04  d E =-.429606E+04
   7 F= -.42960781E+04 E0= -.42958884E+04  d E =-.429608E+04
   8 F= -.42960923E+04 E0= -.42959035E+04  d E =-.429609E+04
   9 F= -.42961044E+04 E0= -.42959157E+04  d E =-.429610E+04
  10 F= -.42961107E+04 E0= -.42959217E+04  d E =-.429611E+04
  11 F= -.42961171E+04 E0= -.42959286E+04  d E =-.429612E+04
  12 F= -.42961103E+04 E0= -.42959222E+04  d E =-.429611E+04
  13 F= -.42961251E+04 E0= -.42959366E+04  d E =-.429613E+04
  14 F= -.42961284E+04 E0= -.42959400E+04  d E =-.429613E+04
  15 F= -.42961296E+04 E0= -.42959415E+04  d E =-.429613E+04
  16 F= -.42961360E+04 E0= -.42959482E+04  d E =-.429614E+04
  17 F= -.42961076E+04 E0= -.42959219E+04  d E =-.429611E+04
  18 F= -.42961442E+04 E0= -.42959569E+04  d E =-.429614E+04
  19 F= -.42961503E+04 E0= -.42959640E+04  d E =-.429615E+04
  20 F= -.42961570E+04 E0= -.42959708E+04  d E =-.429616E+04
  21 F= -.42961417E+04 E0= -.42959548E+04  d E =-.429614E+04
  22 F= -.42961705E+04 E0= -.42959843E+04  d E =-.429617E+04
  23 F= -.42961797E+04 E0= -.42959938E+04  d E =-.429618E+04
  24 F= -.42961806E+04 E0= -.42959950E+04  d E =-.429618E+04
  25 F= -.42961910E+04 E0= -.42960055E+04  d E =-.429619E+04
  26 F= -.42961765E+04 E0= -.42959906E+04  d E =-.429618E+04
  27 F= -.42962014E+04 E0= -.42960159E+04  d E =-.429620E+04
  28 F= -.42962001E+04 E0= -.42960143E+04  d E =-.429620E+04
  29 F= -.42962000E+04 E0= -.42960145E+04  d E =-.429620E+04
  30 F= -.42962094E+04 E0= -.42960241E+04  d E =-.429621E+04
  31 F= -.42962165E+04 E0= -.42960315E+04  d E =-.429622E+04
  32 F= -.42961832E+04 E0= -.42959977E+04  d E =-.429618E+04
  33 F= -.42962203E+04 E0= -.42960350E+04  d E =-.429622E+04
  34 F= -.42962252E+04 E0= -.42960404E+04  d E =-.429623E+04
  35 F= -.42962217E+04 E0= -.42960372E+04  d E =-.429622E+04
  36 F= -.42962312E+04 E0= -.42960466E+04  d E =-.429623E+04
  37 F= -.42960961E+04 E0= -.42959108E+04  d E =-.429610E+04
  38 F= -.42962404E+04 E0= -.42960555E+04  d E =-.429624E+04
  39 F= -.42962439E+04 E0= -.42960597E+04  d E =-.429624E+04
  40 F= -.42962360E+04 E0= -.42960513E+04  d E =-.429624E+04
  41 F= -.42962534E+04 E0= -.42960690E+04  d E =-.429625E+04
  42 F= -.42962314E+04 E0= -.42960463E+04  d E =-.429623E+04
   1 F= -.42962535E+04 E0= -.42960691E+04  d E =-.368740E+00

       N       E                     dE             d eps       ncg     rms          rms(c)
...
DAV:  10    -0.429625218626E+04   -0.80795E-03   -0.15065E-03  2512   0.384E-02    0.544E-02
DAV:  11    -0.429625280531E+04   -0.61904E-03   -0.10166E-03  2336   0.282E-02    0.647E-02
DAV:  12    -0.429625303874E+04   -0.23344E-03   -0.21913E-04  2136   0.159E-02    0.303E-02
DAV:  13    -0.429625325060E+04   -0.21186E-03   -0.23943E-04  1952   0.152E-02    0.155E-02
DAV:  14    -0.429625346193E+04   -0.21133E-03   -0.53637E-04  2048   0.225E-02    0.224E-02
DAV:  15    -0.429625349927E+04   -0.37341E-04   -0.83898E-05  2000   0.896E-03
   1 F= -.42962535E+04 E0= -.42960691E+04  d E =-.368740E+00

  free  energy   TOTEN  =     -4296.25349927 eV
  energy  without entropy=    -4295.88475937  energy(sigma->0) =    -4296.06912932
```

It started from PET-MAD's structure, slightly shaken. In 44 steps F fell by 0.29 eV, E0 ended at −4296.0691 eV, and the largest force ended at 0.041 eV/Å. The relaxation and the second sampling of k took 407 min of wall time on 16 CPU cores.

Its atoms are Hg 1 to 13 and Fr 14 to 72. These are the relaxed atoms nearest to the defect, and any others that moved far.

| Atom | From the defect (Å) | Offset x, y, z (Å) | Moved (Å) |
|---|---|---|---|
| Hg13 (the defect's) | 0.00 | 0.00 0.00 0.00 | 3.53 |
| Fr19 | 3.77 | −2.14 −1.98 2.39 | 0.52 |
| Fr48 | 3.80 | 0.06 −2.97 −2.36 | 0.58 |
| Fr18 | 3.82 | 2.43 1.76 −2.37 | 0.82 |
| Fr39 | 3.84 | 3.02 −1.50 1.84 | 0.31 |
| Fr29 | 3.87 | 0.81 2.97 2.34 | 0.46 |
| Fr68 | 3.88 | −3.20 2.13 −0.50 | 3.07 |
| Fr28 | 6.13 | −4.90 −2.89 −2.26 | 0.49 |
| Fr67 | 6.60 | 5.32 −3.07 −2.41 | 0.56 |
| Fr16 | 6.65 | 0.42 0.06 6.63 | 0.26 |
| Fr49 | 6.73 | 0.88 −6.37 1.97 | 0.43 |
| Fr20 | 7.17 | −2.19 −1.43 −6.67 | 0.19 |
| Fr40 | 7.46 | 3.10 −1.46 −6.63 | 0.15 |
| Fr30 | 7.47 | 0.44 3.30 −6.68 | 0.18 |
| Fr56 | 7.70 | −4.86 0.43 5.96 | 0.45 |
| Fr58 | 8.09 | −7.65 −1.83 1.89 | 0.34 |
| Fr46 | 8.31 | 3.18 −4.50 6.22 | 0.37 |
| Fr38 | 8.39 | 7.85 1.57 −2.50 | 0.65 |
| Fr26 | 8.47 | −2.13 −4.66 6.74 | 0.33 |

E_defect − E_perfect = −4296.0691 − (−4308.8276) = 12.758 eV.

With the second sampling of k the same atoms gave this.

```
   1 F= -.42964752E+04 E0= -.42963057E+04  d E =-.338927E+00
```

There the difference is −4296.3057 − (−4309.1740) = 12.868 eV, which is the one used, as that mesh is denser. The error bar is √(0.110² + 0.021²), which is rounded to 0.11 eV.

Against the pure elements, E_f = 12.868 − (−49.068) + (−61.913) = 0.02 ± 0.11 eV. It becomes 0.02 − (−0.40) + (−0.01) = 0.41 eV when Hg-rich and 0.02 − (−0.47) + (0.00) = 0.49 eV when Hg-poor.

### The Fr vacancy, on site Fr5

#### Charge 0

VASP printed this energy after each step of the relaxation, in eV, and then these last iterations.

```
   1 F= -.42467636E+04 E0= -.42465593E+04  d E =-.408664E+00
   1 F= -.42467864E+04 E0= -.42465837E+04  d E =-.424679E+04
   2 F= -.42467999E+04 E0= -.42465986E+04  d E =-.424680E+04
   3 F= -.42468039E+04 E0= -.42466054E+04  d E =-.424680E+04
   4 F= -.42468077E+04 E0= -.42466089E+04  d E =-.424681E+04
   5 F= -.42467133E+04 E0= -.42465098E+04  d E =-.424671E+04
   6 F= -.42468118E+04 E0= -.42466120E+04  d E =-.424681E+04
   7 F= -.42468131E+04 E0= -.42466136E+04  d E =-.424681E+04
   8 F= -.42468015E+04 E0= -.42466027E+04  d E =-.424680E+04
   9 F= -.42468139E+04 E0= -.42466149E+04  d E =-.424681E+04
  10 F= -.42468084E+04 E0= -.42466087E+04  d E =-.424681E+04
  11 F= -.42468162E+04 E0= -.42466174E+04  d E =-.424682E+04
  12 F= -.42468166E+04 E0= -.42466188E+04  d E =-.424682E+04
   1 F= -.42468176E+04 E0= -.42466196E+04  d E =-.395910E+00

       N       E                     dE             d eps       ncg     rms          rms(c)
DAV:   1    -0.424706740564E+04   -0.42471E+04   -0.14962E+01  3160   0.411E+00    0.298E+00
DAV:   2    -0.424681753220E+04    0.24987E+00   -0.67232E-01  3144   0.999E-01    0.184E+00
DAV:   3    -0.424681332984E+04    0.42024E-02   -0.12959E-01  3360   0.429E-01    0.108E+00
DAV:   4    -0.424681769920E+04   -0.43694E-02   -0.42922E-02  3280   0.245E-01    0.269E-01
DAV:   5    -0.424681748895E+04    0.21026E-03   -0.74682E-03  3228   0.105E-01    0.241E-01
DAV:   6    -0.424681757704E+04   -0.88091E-04   -0.89455E-04  2936   0.351E-02
   1 F= -.42468176E+04 E0= -.42466196E+04  d E =-.395910E+00

  free  energy   TOTEN  =     -4246.81757704 eV
  energy  without entropy=    -4246.42166655  energy(sigma->0) =    -4246.61962179
```

It started from PET-MAD's structure, slightly shaken. In 14 steps F fell by 0.05 eV, E0 ended at −4246.6196 eV, and the largest force ended at 0.041 eV/Å. The relaxation and the second sampling of k took 228 min of wall time on 16 CPU cores.

Its atoms are Hg 1 to 12 and Fr 13 to 71. These are the relaxed atoms nearest to the defect, and any others that moved far.

| Atom | From the defect (Å) | Offset x, y, z (Å) | Moved (Å) |
|---|---|---|---|
| Fr37 | 5.13 | −5.13 −0.03 −0.14 | 0.18 |
| Fr17 | 5.13 | 5.13 −0.04 0.01 | 0.16 |
| Fr19 | 5.17 | −0.09 −2.93 −4.26 | 0.12 |
| Fr18 | 5.22 | −0.09 −3.01 4.26 | 0.20 |
| Fr28 | 5.26 | 2.55 1.67 4.29 | 0.19 |
| Fr67 | 5.28 | −2.64 1.66 4.26 | 0.14 |
| Fr29 | 5.29 | 2.55 1.76 −4.29 | 0.09 |
| Fr47 | 5.36 | 2.54 −4.72 −0.01 | 0.11 |
| Fr27 | 5.38 | 2.59 4.71 −0.09 | 0.11 |
| Fr66 | 5.38 | −2.61 4.70 −0.15 | 0.08 |
| Fr68 | 5.48 | −2.69 1.79 −4.43 | 0.05 |
| Hg11 | 6.74 | −0.01 0.16 −6.73 | 0.05 |
| Hg2 | 7.26 | 2.61 −1.42 −6.62 | 0.10 |
| Hg10 | 7.40 | −2.68 −1.39 −6.76 | 0.06 |

E_defect − E_perfect = −4246.6196 − (−4308.8276) = 62.208 eV.

With the second sampling of k the same atoms gave this.

```
   1 F= -.42471055E+04 E0= -.42469298E+04  d E =-.351319E+00
```

There the difference is −4246.9298 − (−4309.1740) = 62.244 eV, which is the one used, as that mesh is denser. The error bar is √(0.036² + 0.006²), which is rounded to 0.04 eV.

Against the pure elements, E_f = 62.244 + (−61.913) = 0.33 ± 0.04 eV. It becomes 0.33 + (−0.01) = 0.32 eV when Hg-rich and 0.33 + (0.00) = 0.33 eV when Hg-poor.

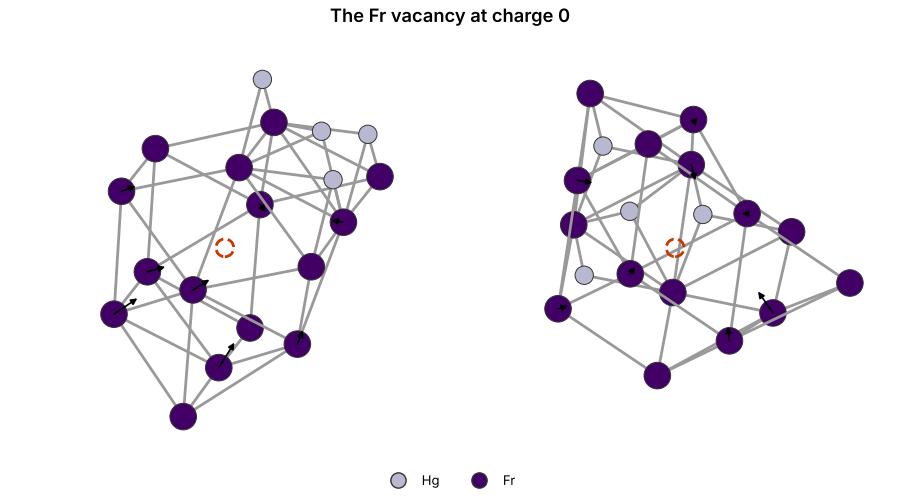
The relaxed atoms within 7.6 Å of the Fr vacancy at charge 0, in two views. The dashed ring is the site that was emptied. An arrow starts at an atom's new place and shows the move that brought it there, 6 times enlarged, where that is over 0.1 Å.

### The Fr-on-Hg antisite, on site Hg3

#### Charge 0

VASP printed this energy after each step of the relaxation, in eV, and then these last iterations.

```
   1 F= -.43204687E+04 E0= -.43202533E+04  d E =-.430867E+00
   1 F= -.43205851E+04 E0= -.43203721E+04  d E =-.432059E+04
   2 F= -.43206112E+04 E0= -.43203997E+04  d E =-.432061E+04
   3 F= -.43206234E+04 E0= -.43204134E+04  d E =-.432062E+04
   4 F= -.43206348E+04 E0= -.43204252E+04  d E =-.432063E+04
   5 F= -.43206385E+04 E0= -.43204290E+04  d E =-.432064E+04
   6 F= -.43206455E+04 E0= -.43204374E+04  d E =-.432065E+04
   7 F= -.43206459E+04 E0= -.43204400E+04  d E =-.432065E+04
   8 F= -.43206661E+04 E0= -.43204592E+04  d E =-.432067E+04
   9 F= -.43206381E+04 E0= -.43204316E+04  d E =-.432064E+04
  10 F= -.43206845E+04 E0= -.43204778E+04  d E =-.432068E+04
  11 F= -.43207124E+04 E0= -.43205067E+04  d E =-.432071E+04
  12 F= -.43207517E+04 E0= -.43205462E+04  d E =-.432075E+04
  13 F= -.43207829E+04 E0= -.43205779E+04  d E =-.432078E+04
  14 F= -.43208063E+04 E0= -.43206022E+04  d E =-.432081E+04
  15 F= -.43208294E+04 E0= -.43206257E+04  d E =-.432083E+04
  16 F= -.43208490E+04 E0= -.43206465E+04  d E =-.432085E+04
  17 F= -.43208604E+04 E0= -.43206580E+04  d E =-.432086E+04
  18 F= -.43208515E+04 E0= -.43206486E+04  d E =-.432085E+04
  19 F= -.43208754E+04 E0= -.43206726E+04  d E =-.432088E+04
  20 F= -.43208776E+04 E0= -.43206749E+04  d E =-.432088E+04
  21 F= -.43208625E+04 E0= -.43206594E+04  d E =-.432086E+04
  22 F= -.43208786E+04 E0= -.43206757E+04  d E =-.432088E+04
  23 F= -.43208755E+04 E0= -.43206733E+04  d E =-.432088E+04
  24 F= -.43208802E+04 E0= -.43206776E+04  d E =-.432088E+04
  25 F= -.43208556E+04 E0= -.43206523E+04  d E =-.432086E+04
  26 F= -.43208833E+04 E0= -.43206807E+04  d E =-.432088E+04
   1 F= -.43208858E+04 E0= -.43206833E+04  d E =-.405001E+00

       N       E                     dE             d eps       ncg     rms          rms(c)
...
DAV:   2    -0.432088776980E+04    0.12059E+01   -0.25813E+00  3336   0.223E+00    0.331E+00
DAV:   3    -0.432089308497E+04   -0.53152E-02   -0.41486E-01  3336   0.903E-01    0.237E+00
DAV:   4    -0.432088143359E+04    0.11651E-01   -0.17326E-01  3336   0.550E-01    0.884E-01
DAV:   5    -0.432088522665E+04   -0.37931E-02   -0.40769E-02  3640   0.248E-01    0.509E-01
DAV:   6    -0.432088579499E+04   -0.56835E-03   -0.39834E-03  4624   0.674E-02    0.367E-01
DAV:   7    -0.432088575753E+04    0.37467E-04   -0.88370E-04  2464   0.541E-02
   1 F= -.43208858E+04 E0= -.43206833E+04  d E =-.405001E+00

  free  energy   TOTEN  =     -4320.88575753 eV
  energy  without entropy=    -4320.48075690  energy(sigma->0) =    -4320.68325721
```

It started from PET-MAD's structure, slightly shaken. In 28 steps F fell by 0.42 eV, E0 ended at −4320.6833 eV, and the largest force ended at 0.035 eV/Å. The relaxation and the second sampling of k took 404 min of wall time on 16 CPU cores.

Its atoms are Hg 1 to 11 and Fr 12 to 72. These are the relaxed atoms nearest to the defect, and any others that moved far.

| Atom | From the defect (Å) | Offset x, y, z (Å) | Moved (Å) |
|---|---|---|---|
| Fr52 (the defect's) | 0.00 | 0.00 0.00 0.00 | 1.63 |
| Hg10 | 3.53 | −2.33 −1.84 1.90 | 0.45 |
| Hg11 | 3.64 | 0.48 3.31 1.45 | 0.17 |
| Hg2 | 3.78 | 3.01 −1.57 1.66 | 0.07 |
| Fr70 | 4.03 | −2.90 2.40 −1.42 | 1.23 |
| Fr19 | 4.05 | 0.66 −3.88 −0.95 | 0.74 |
| Fr29 | 4.08 | 3.59 1.73 −0.89 | 0.51 |
| Fr69 | 4.73 | −2.15 1.64 3.88 | 0.09 |
| Hg7 | 4.82 | −4.61 0.07 1.39 | 0.24 |
| Fr28 | 5.20 | 2.93 1.56 4.01 | 0.12 |
| Fr18 | 5.25 | 0.40 −3.18 4.15 | 0.16 |
| Hg9 | 5.48 | −2.13 4.82 1.49 | 0.07 |
| Hg1 | 5.56 | −2.18 −4.83 1.68 | 0.14 |
| Fr60 | 5.70 | −4.71 −3.09 −0.88 | 0.13 |
| Fr51 | 8.18 | −4.69 3.40 −5.77 | 0.49 |
| Fr31 | 8.39 | 0.68 −6.33 −5.48 | 0.38 |

E_defect − E_perfect = −4320.6833 − (−4308.8276) = −11.856 eV.

With the second sampling of k the same atoms gave this.

```
   1 F= -.43212004E+04 E0= -.43210229E+04  d E =-.355062E+00
```

There the difference is −4321.0229 − (−4309.1740) = −11.849 eV, which is the one used, as that mesh is denser. The error bar is √(0.007² + 0.002²), which is rounded to 0.01 eV.

Against the pure elements, E_f = −11.849 + (−49.068) − (−61.913) = 1.00 ± 0.01 eV. It becomes 1.00 + (−0.40) − (−0.01) = 0.61 eV when Hg-rich and 1.00 + (−0.47) − (0.00) = 0.53 eV when Hg-poor.

## All the formation energies

| Defect | Hg-rich (eV) | Hg-poor (eV) | Error bar (eV) |
|---|---|---|---|
| Hg vacancy | 0.27 | 0.21 | 0.02 |
| Hg-on-Fr antisite | 0.41 | 0.49 | 0.11 |
| Fr vacancy | 0.32 | 0.33 | 0.04 |
| Fr-on-Hg antisite | 0.61 | 0.53 | 0.01 |

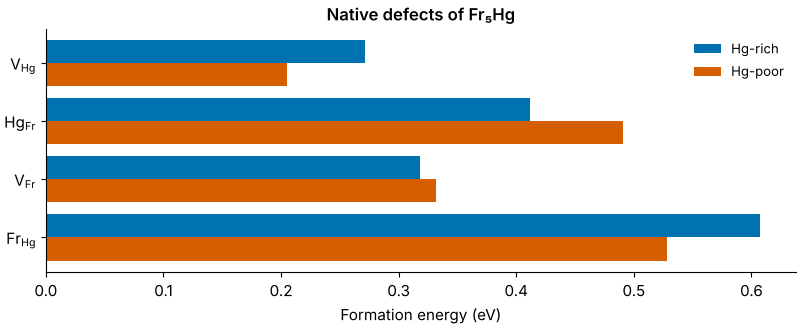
Each defect's formation energy under Hg-rich and Hg-poor conditions. V is a vacancy. A pair of elements is an atom of the first on a site of the second.

## Disorder that keeps the composition

A set of defects that keeps the composition has an energy that depends on no chemical potential. Its members are far apart. In its error bar their changes with k add with their signs.

| Set | Defects | Their E_f against the pure elements (eV) | Sum (eV) | For each defect (eV) |
|---|---|---|---|---|
| Schottky set | 5 × Fr vacancy, Hg vacancy | 5 × (0.33) + (0.67), with 6 atoms returned to the crystal at −0.078 each | 1.86 ± 0.20 | 0.31 |
| Hg–Fr exchange | Hg-on-Fr antisite, Fr-on-Hg antisite | (0.02) + (1.00) | 1.02 ± 0.12 | 0.51 |

## Limits

The supercell has 72 atoms, and no larger one was tried. Each kind was calculated on one site, from one start. Clusters and impurities are left out, so the cheapest defect is only that among defects of single atoms. The error bars cover the k-points, and the unfinished relaxation, and leave out the cell's size, the functional and any lower minimum that no start found.
